# Bound pairs of defects: Na9CaCu9Hg6Pd2Br36, polymorph F1

The nominal charges in Na9CaCu9Hg6Pd2Br36 are Na +1, Ca +2, Cu +1, Hg +2, Pd +2 and Br -1.

Defects of opposite charge attract, and two antisites that undo each other can sit side by side. So the cheapest neutral exchanges or pairs of vacancies were put in one cell and relaxed, the first on its chosen site and the second on the nearest site of its kind. A vacancy near its own interstitial wasn't tried. Such a pair may heal, but where it doesn't it can be much cheaper than the two apart. Such a cell is neutral, but its dipole still meets its images. That is taken away as for two point charges, of the size that the two have when apart, in the static permittivity, and half of it joins the error bar, taken at their nominal charges if those are larger.

The supercell of 63 atoms, the settings of VASP's r²SCAN+rVV10, the formation energy and the crystal's chemical potentials are those of the native point defects. There the perfect cell's energy was −996.5568 eV, and HSE06's band edges gave E_v = 0.554 eV and a gap of 1.68 eV.

## The Cu-on-Na antisite with the Na-on-Cu antisite

The two sites are 4.20 Å apart in the perfect crystal. VASP printed this energy after each step of the relaxation, in eV, and then these last iterations.

```
   1 F= -.99489654E+03 E0= -.99489654E+03  d E =-.326104E-29
   1 F= -.99581989E+03 E0= -.99581989E+03  d E =-.995820E+03
   2 F= -.99596677E+03 E0= -.99596677E+03  d E =-.995967E+03
   3 F= -.99605317E+03 E0= -.99605317E+03  d E =-.996053E+03
   4 F= -.99611376E+03 E0= -.99611376E+03  d E =-.996114E+03
   5 F= -.99616012E+03 E0= -.99616012E+03  d E =-.996160E+03
   6 F= -.99619610E+03 E0= -.99619610E+03  d E =-.996196E+03
   7 F= -.99619562E+03 E0= -.99619562E+03  d E =-.996196E+03
   8 F= -.99621643E+03 E0= -.99621643E+03  d E =-.996216E+03
   9 F= -.99622011E+03 E0= -.99622011E+03  d E =-.996220E+03
  10 F= -.99622456E+03 E0= -.99622456E+03  d E =-.996225E+03
  11 F= -.99622589E+03 E0= -.99622589E+03  d E =-.996226E+03
   1 F= -.99622786E+03 E0= -.99622786E+03  d E =-.576086E-20

       N       E                     dE             d eps       ncg     rms          rms(c)
...
DAV:   3    -0.996228564389E+03    0.28197E-01   -0.15230E-01   752   0.254E+00    0.924E-01
DAV:   4    -0.996230481087E+03   -0.19167E-02   -0.10589E-01   848   0.335E+00    0.633E-01
DAV:   5    -0.996228421530E+03    0.20596E-02   -0.30504E-02   832   0.165E+00    0.280E-01
DAV:   6    -0.996228348613E+03    0.72917E-04   -0.65086E-03   736   0.679E-01    0.224E-01
DAV:   7    -0.996227903094E+03    0.44552E-03   -0.31198E-03   696   0.549E-01    0.846E-02
DAV:   8    -0.996227861448E+03    0.41645E-04   -0.57260E-04   424   0.172E-01
   1 F= -.99622786E+03 E0= -.99622786E+03  d E =-.576086E-20

  free  energy   TOTEN  =      -996.22786145 eV
  energy  without entropy=     -996.22786145  energy(sigma->0) =     -996.22786145
```

With the other k-point the same atoms gave this.

```
   1 F= -.99633040E+03 E0= -.99633040E+03  d E =-.486106E-15
```

Among the native defects, the two relaxed states gave these values.

| State | E_defect − E_perfect (eV) | Far atoms' constant (V) | E_corr (eV) | E_f against the pure elements, at E_F = 0 (eV) |
|---|---|---|---|---|
| Cu-on-Na antisite at 0 | −4.263 | 0.000 | 0.000 | 3.00 |
| Na-on-Cu antisite at 0 | 4.344 | 0.000 | 0.000 | −2.92 |

The pair's cell lies −996.2279 − (−996.5568) = 0.329 eV from the perfect one, and its largest force ended at 0.033 eV/Å. The relaxation and the second sampling of k took 35 min of wall time on 16 CPU cores. Far apart the two are cheapest at charges 0 and 0, where they cost (−4.263) + (0.000) + (4.344) + (0.000) = 0.081 eV, counting each one's difference and its correction. Their binding energy is 0.081 − (0.329) = −0.25 ± 0.02 eV, where a positive value means that they attract. The error bar covers the k-points, the corrections and the three relaxations, and leaves out strain between images and the functional. An exchange adds and removes nothing, so the pair costs 0.33 eV under any conditions.

## The Hg-on-Pd antisite with the Pd-on-Hg antisite

The two sites are 4.02 Å apart in the perfect crystal. VASP printed this energy after each step of the relaxation, in eV, and then these last iterations.

```
   1 F= -.99456127E+03 E0= -.99456112E+03  d E =-.290415E-03
   1 F= -.99576350E+03 E0= -.99576350E+03  d E =-.995763E+03
   2 F= -.99595246E+03 E0= -.99595246E+03  d E =-.995952E+03
   3 F= -.99605271E+03 E0= -.99605271E+03  d E =-.996053E+03
   4 F= -.99599547E+03 E0= -.99599547E+03  d E =-.995995E+03
   5 F= -.99610194E+03 E0= -.99610194E+03  d E =-.996102E+03
   6 F= -.99615332E+03 E0= -.99615332E+03  d E =-.996153E+03
   7 F= -.99618516E+03 E0= -.99618516E+03  d E =-.996185E+03
   8 F= -.99620874E+03 E0= -.99620874E+03  d E =-.996209E+03
   9 F= -.99622466E+03 E0= -.99622466E+03  d E =-.996225E+03
  10 F= -.99623861E+03 E0= -.99623861E+03  d E =-.996239E+03
  11 F= -.99623875E+03 E0= -.99623875E+03  d E =-.996239E+03
  12 F= -.99625438E+03 E0= -.99625438E+03  d E =-.996254E+03
  13 F= -.99625963E+03 E0= -.99625963E+03  d E =-.996260E+03
  14 F= -.99626396E+03 E0= -.99626396E+03  d E =-.996264E+03
  15 F= -.99626607E+03 E0= -.99626607E+03  d E =-.996266E+03
  16 F= -.99626800E+03 E0= -.99626800E+03  d E =-.996268E+03
  17 F= -.99626931E+03 E0= -.99626931E+03  d E =-.996269E+03
  18 F= -.99626701E+03 E0= -.99626701E+03  d E =-.996267E+03
  19 F= -.99627178E+03 E0= -.99627178E+03  d E =-.996272E+03
  20 F= -.99625310E+03 E0= -.99625310E+03  d E =-.996253E+03
  21 F= -.99627313E+03 E0= -.99627313E+03  d E =-.996273E+03
  22 F= -.99626660E+03 E0= -.99626660E+03  d E =-.996267E+03
  23 F= -.99627190E+03 E0= -.99627190E+03  d E =-.996272E+03
   1 F= -.99627190E+03 E0= -.99627190E+03  d E =-.420573E-22

       N       E                     dE             d eps       ncg     rms          rms(c)
DAV:   1    -0.996271901218E+03   -0.99627E+03   -0.23828E-05   296   0.827E-02    0.142E-02
DAV:   2    -0.996271902317E+03   -0.10985E-05   -0.45745E-05   296   0.110E-01    0.108E-02
DAV:   3    -0.996271899796E+03    0.25210E-05   -0.11457E-05   296   0.488E-02    0.177E-03
DAV:   4    -0.996271899336E+03    0.45978E-06   -0.39588E-06   296   0.824E-03
   1 F= -.99627190E+03 E0= -.99627190E+03  d E =-.420573E-22

  free  energy   TOTEN  =      -996.27189934 eV
  energy  without entropy=     -996.27189934  energy(sigma->0) =     -996.27189934
```

With the other k-point the same atoms gave this.

```
   1 F= -.99641264E+03 E0= -.99641264E+03  d E =-.453651E-18
```

Among the native defects, the two relaxed states gave these values.

| State | E_defect − E_perfect (eV) | Far atoms' constant (V) | E_corr (eV) | E_f against the pure elements, at E_F = 0 (eV) |
|---|---|---|---|---|
| Hg-on-Pd antisite at 0 | −26.812 | 0.000 | 0.000 | −0.45 |
| Pd-on-Hg antisite at 0 | 27.024 | 0.000 | 0.000 | 0.66 |

The pair's cell lies −996.2719 − (−996.5568) = 0.285 eV from the perfect one, and its largest force ended at 0.041 eV/Å. The relaxation and the second sampling of k took 40 min of wall time on 16 CPU cores. Far apart the two are cheapest at charges 0 and 0, where they cost (−26.812) + (0.000) + (27.024) + (0.000) = 0.212 eV, counting each one's difference and its correction. Their binding energy is 0.212 − (0.285) = −0.07 ± 0.04 eV, where a positive value means that they attract. The error bar covers the k-points, the corrections and the three relaxations, and leaves out strain between images and the functional. An exchange adds and removes nothing, so the pair costs 0.28 eV under any conditions.

## The Ca-on-Hg antisite with the Hg-on-Ca antisite

The two sites are 7.02 Å apart in the perfect crystal. VASP printed this energy after each step of the relaxation, in eV, and then these last iterations.

```
   1 F= -.99583977E+03 E0= -.99583977E+03  d E =-.283744E-49
   1 F= -.99618401E+03 E0= -.99618401E+03  d E =-.996184E+03
   2 F= -.99623003E+03 E0= -.99623003E+03  d E =-.996230E+03
   3 F= -.99624208E+03 E0= -.99624208E+03  d E =-.996242E+03
   4 F= -.99624614E+03 E0= -.99624614E+03  d E =-.996246E+03
   5 F= -.99624839E+03 E0= -.99624839E+03  d E =-.996248E+03
   6 F= -.99624989E+03 E0= -.99624989E+03  d E =-.996250E+03
   7 F= -.99625136E+03 E0= -.99625136E+03  d E =-.996251E+03
   8 F= -.99625068E+03 E0= -.99625068E+03  d E =-.996251E+03
   9 F= -.99625339E+03 E0= -.99625339E+03  d E =-.996253E+03
  10 F= -.99625400E+03 E0= -.99625400E+03  d E =-.996254E+03
  11 F= -.99625497E+03 E0= -.99625497E+03  d E =-.996255E+03
   1 F= -.99625522E+03 E0= -.99625522E+03  d E =-.256479E-21

       N       E                     dE             d eps       ncg     rms          rms(c)
DAV:   1    -0.996289895502E+03   -0.99629E+03   -0.25358E+00   560   0.326E+00    0.223E+00
DAV:   2    -0.996265583642E+03    0.24312E-01   -0.14711E-01   688   0.120E+00    0.805E-01
DAV:   3    -0.996255089895E+03    0.10494E-01   -0.39626E-02   752   0.850E-01    0.362E-01
DAV:   4    -0.996255493937E+03   -0.40404E-03   -0.22096E-02   808   0.108E+00    0.247E-01
DAV:   5    -0.996255249042E+03    0.24490E-03   -0.59654E-03   720   0.839E-01    0.154E-01
DAV:   6    -0.996255216604E+03    0.32438E-04   -0.85620E-04   480   0.240E-01
   1 F= -.99625522E+03 E0= -.99625522E+03  d E =-.256479E-21

  free  energy   TOTEN  =      -996.25521660 eV
  energy  without entropy=     -996.25521660  energy(sigma->0) =     -996.25521660
```

With the other k-point the same atoms gave this.

```
   1 F= -.99635968E+03 E0= -.99635968E+03  d E =-.143618E-16
```

Among the native defects, the two relaxed states gave these values.

| State | E_defect − E_perfect (eV) | Far atoms' constant (V) | E_corr (eV) | E_f against the pure elements, at E_F = 0 (eV) |
|---|---|---|---|---|
| Ca-on-Hg antisite at 0 | 37.291 | 0.000 | 0.000 | −5.01 |
| Hg-on-Ca antisite at 0 | −36.988 | 0.000 | 0.000 | 5.32 |

The pair's cell lies −996.2552 − (−996.5568) = 0.302 eV from the perfect one, and its largest force ended at 0.017 eV/Å. The relaxation and the second sampling of k took 20 min of wall time on 16 CPU cores. Far apart the two are cheapest at charges 0 and 0, where they cost (37.291) + (0.000) + (−36.988) + (0.000) = 0.303 eV, counting each one's difference and its correction. Their binding energy is 0.303 − (0.302) = 0.00 ± 0.01 eV, where a positive value means that they attract. The error bar covers the k-points, the corrections and the three relaxations, and leaves out strain between images and the functional. An exchange adds and removes nothing, so the pair costs 0.30 eV under any conditions.

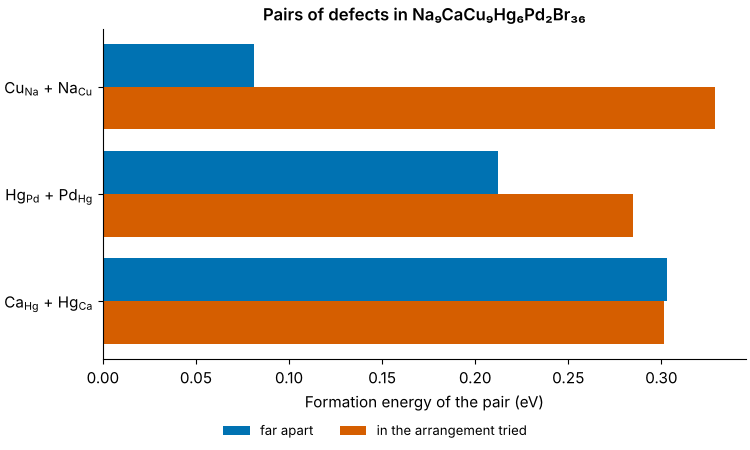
Each neutral pair's formation energy with its two defects far apart, and with the second on the nearest site of its kind to the first one's chosen site, which needn't be the closest pair in the crystal. The difference is their binding energy. A subscript is the site.

One arrangement of each pair was tried: the first defect on its chosen site, and the second on the nearest to that, which needn't be its own best. Another may bind more strongly.
